# Bound pairs of defects: MgAlAt5, polymorph S5

The nominal charges in MgAlAt5 are Mg +2, Al +3 and At -1.

Defects of opposite charge attract, and two antisites that undo each other can sit side by side. So the cheapest neutral exchanges or pairs of vacancies were put in one cell and relaxed, the first on its chosen site and the second on the nearest site of its kind. A vacancy near its own interstitial wasn't tried. Such a pair may heal, but where it doesn't it can be much cheaper than the two apart. Such a cell is neutral, but its dipole still meets its images. That is taken away as for two point charges, of the size that the two have when apart, in the static permittivity, and half of it joins the error bar, taken at their nominal charges if those are larger.

The supercell of 56 atoms, the settings of VASP's r²SCAN+rVV10, the formation energy and the crystal's chemical potentials are those of the native point defects. There the perfect cell's energy was −2503.1048 eV, and HSE06's band edges gave E_v = 2.164 eV and a gap of 2.17 eV.

## The Al-on-Mg antisite with the Mg-on-Al antisite

The two sites are 6.92 Å apart in the perfect crystal. VASP printed this energy after each step of the relaxation, in eV, and then these last iterations.

```
   1 F= -.25011338E+04 E0= -.25011322E+04  d E =-.319797E-02
   1 F= -.25016328E+04 E0= -.25016328E+04  d E =-.250163E+04
   2 F= -.25016841E+04 E0= -.25016841E+04  d E =-.250168E+04
   3 F= -.25017027E+04 E0= -.25017027E+04  d E =-.250170E+04
   4 F= -.25017064E+04 E0= -.25017064E+04  d E =-.250171E+04
   5 F= -.25017083E+04 E0= -.25017083E+04  d E =-.250171E+04
   6 F= -.25017093E+04 E0= -.25017093E+04  d E =-.250171E+04
   7 F= -.25017101E+04 E0= -.25017101E+04  d E =-.250171E+04
   1 F= -.25017105E+04 E0= -.25017105E+04  d E =-.442003E-25

       N       E                     dE             d eps       ncg     rms          rms(c)
DAV:   1    -0.250171054695E+04   -0.25017E+04   -0.65810E-05   184   0.220E-02    0.917E-03
DAV:   2    -0.250171054819E+04   -0.12359E-05   -0.14114E-05   184   0.994E-03    0.124E-02
DAV:   3    -0.250171054856E+04   -0.37379E-06   -0.37987E-06   172   0.533E-03
   1 F= -.25017105E+04 E0= -.25017105E+04  d E =-.442003E-25

  free  energy   TOTEN  =     -2501.71054856 eV
  energy  without entropy=    -2501.71054856  energy(sigma->0) =    -2501.71054856
```

With the other k-point the same atoms gave this.

```
   1 F= -.25016555E+04 E0= -.25016555E+04  d E =-.540003E-14
```

Among the native defects, the two relaxed states gave these values.

| State | E_defect − E_perfect (eV) | Far atoms' constant (V) | E_corr (eV) | E_f against the pure elements, at E_F = 0 (eV) |
|---|---|---|---|---|
| Al-on-Mg antisite at +1 | −3.745 | −0.038 | 0.226 | 1.28 |
| Mg-on-Al antisite at −1 | 4.925 | 0.025 | 0.213 | 0.34 |

The pair's cell lies −2501.7105 − (−2503.1048) = 1.394 eV from the perfect one, and its largest force ended at 0.020 eV/Å. The relaxation and the second sampling of k took 31 min of wall time on 16 CPU cores. Far apart the two are cheapest at charges +1 and −1, where they cost (−3.745) + (0.226) + (4.925) + (0.213) = 1.619 eV, counting each one's difference and its correction. Two such point charges attract by 0.224 eV among their images and by 0.273 eV alone, so −0.049 eV is added to the pair's cell. Their binding energy is 1.619 − (1.345) = 0.27 ± 0.10 eV, where a positive value means that they attract. The error bar covers the k-points, the corrections and the three relaxations, and leaves out strain between images and the functional. An exchange adds and removes nothing, so the pair costs 1.35 eV under any conditions.

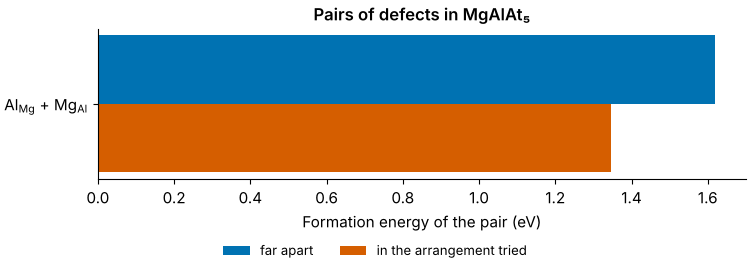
Each neutral pair's formation energy with its two defects far apart, and with the second on the nearest site of its kind to the first one's chosen site, which needn't be the closest pair in the crystal. The difference is their binding energy. A subscript is the site.

One arrangement of each pair was tried: the first defect on its chosen site, and the second on the nearest to that, which needn't be its own best. Another may bind more strongly.
